# The orderings of KTl2Zn12Ag6Au3F36 on framework F2

The nominal charges in KTl2Zn12Ag6Au3F36 are K +1, Tl +1, Zn +2, Ag +1, Au +1 and F -1. This lists ways in which its elements can be arranged on one framework, each relaxed, atoms and cell together. These energies come from a learned interatomic potential, not from DFT, and are for static structures at zero pressure.

Framework F2 was taken from state S264. In its cell of 60 atoms, K, Ag, Au and Tl share sites, which gives 55440 arrangements. With the shared sites taken as alike it has space group C2/m, and 4 symmetry operations map the cell on itself. 1563 distinct ones were relaxed. A lattice cluster expansion proposed most of them, by importance sampling, but every energy is the potential's own.

The mean cell, in Å and degrees: a 7.971, b 7.980, c 13.204, α 107.6, β 107.3, γ 90.0
Its other atoms, in fractional coordinates:
Zn 0.001 0.834 0.166
Zn 0.330 0.669 0.834
Zn 0.830 0.168 0.833
Zn 0.830 0.667 0.833
Zn 0.329 0.167 0.834
Zn 0.668 0.998 0.500
Zn 0.169 0.499 0.500
Zn 0.169 0.000 0.500
Zn 0.668 0.499 0.500
Zn 0.001 0.333 0.166
Zn 0.500 0.833 0.167
Zn 0.499 0.333 0.167
F 0.229 0.097 0.668
F 0.891 0.236 0.000
F 0.432 0.747 0.000
F 0.101 0.899 0.333
F 0.973 0.091 0.181
F 0.472 0.586 0.174
F 0.245 0.866 0.159
F 0.574 0.630 0.824
F 0.759 0.374 0.181
F 0.084 0.133 0.844
F 0.359 0.918 0.832
F 0.861 0.419 0.837
F 0.564 0.407 0.333
F 0.230 0.574 0.668
F 0.766 0.087 0.666
F 0.435 0.255 0.000
F 0.287 0.423 0.844
F 0.782 0.911 0.821
F 0.572 0.200 0.822
F 0.915 0.960 0.491
F 0.084 0.713 0.844
F 0.426 0.474 0.514
F 0.703 0.247 0.496
F 0.214 0.757 0.513
F 0.895 0.766 0.000
F 0.572 0.921 0.333
F 0.107 0.436 0.333
F 0.771 0.576 0.666
F 0.639 0.747 0.498
F 0.141 0.246 0.493
F 0.914 0.526 0.489
F 0.243 0.290 0.155
F 0.422 0.032 0.508
F 0.756 0.803 0.175
F 0.036 0.574 0.148
F 0.528 0.081 0.163
The shared sites:
1 0.167 0.000 0.001
2 0.167 0.501 0.000
3 0.335 0.668 0.334
4 0.001 0.833 0.668
5 0.499 0.334 0.666
6 0.500 0.834 0.667
7 0.664 0.999 0.000
8 0.333 0.166 0.333
9 0.830 0.667 0.334
10 0.832 0.167 0.333
11 0.998 0.333 0.667
12 0.665 0.500 0.999

Each line gives the elements on the shared sites in that order, the space group before relaxing if it isn't P1, the number of arrangements that symmetry makes the same as this one, the relaxed volume in Å³/atom, and the energy in meV per atom above the lowest state of KTl2Zn12Ag6Au3F36 that the search found. These are the 100 lowest of the 1563, in no order.

Tl Ag Ag Ag Tl Ag Au Au K Ag Ag Au, Cm, ×2, 12.67, +10.4
Ag Tl Au Ag Ag K Ag Au Au Tl Ag Ag, Cm, ×2, 12.67, +11.4
Ag Tl Ag Ag Au Tl Au Ag Ag K Ag Au, Cm, ×2, 12.67, +11.6
Ag K Ag Au Ag Tl Ag Ag Au Tl Au Ag, Cm, ×2, 12.67, +11.6
Au Tl Ag Ag Ag K Ag Au Ag Tl Ag Au, Cm, ×2, 12.67, +11.5
Ag Ag Ag Tl Ag Ag Au K Ag Au Au Tl, Imm2, ×2, 12.68, +11.5
Ag Tl Ag Au Au Tl Ag Ag Ag K Au Ag, Cm, ×2, 12.67, +11.4
Ag Au Tl Au Ag Au K Ag Ag Ag Tl Ag, Cm, ×2, 12.67, +10.4
Ag Ag Ag Tl Au Au Ag K Ag Ag Au Tl, Cm, ×2, 12.67, +11.4
Au Ag Ag K Au Ag Ag Tl Au Ag Ag Tl, C2/m, ×1, 12.68, +10.6
Ag Ag Au Tl Ag Ag Au Tl Ag Ag Au K, C2/m, ×2, 12.68, +11.4
Au Ag Ag Tl Ag Au Ag Tl Ag Au Ag K, C2/m, ×2, 12.66, +10.2
Tl Ag Au Ag K Ag Au Ag Tl Ag Ag Au, Cm, ×2, 12.66, +11.6
Tl Au Au Ag K Ag Au Ag Tl Ag Ag Ag, Cm, ×2, 12.66, +11.1
Au Tl Au Ag Ag Tl Ag Ag Ag K Au Ag, Cm, ×2, 12.66, +11.1
Ag Ag Au K Ag Ag Ag Tl Au Au Ag Tl, Cm, ×2, 12.67, +11.4
Ag Tl Au Ag Ag K Ag Au Ag Tl Au Ag, Cm, ×2, 12.67, +10.9
Ag Au Ag Tl Ag Ag Ag K Au Au Ag Tl, Cm, ×2, 12.66, +11.4
Au Tl Ag Ag Au Tl Ag Au Ag K Ag Ag, Imm2, ×2, 12.66, +11.3
Tl Ag Au Au K Ag Ag Ag Tl Ag Au Ag, Cm, ×2, 12.67, +10.4
Au Tl Ag Au Au Tl Ag Ag Ag K Ag Ag, Cm, ×2, 12.67, +10.7
Ag Tl Ag Ag Ag K Ag Au Ag Tl Au Au, C2/m, ×1, 12.68, +11.4
Ag Au Ag K Ag Ag Ag Tl Au Au Ag Tl, Cm, ×2, 12.66, +11.6
Ag Au Ag Tl Au Au Ag Tl Ag Ag Ag K, Cm, ×2, 12.67, +11.1
Ag Ag Tl Ag Ag Ag Tl Au Au Au K Ag, Cm, ×2, 12.66, +11.4
Ag K Ag Au Ag Tl Ag Au Ag Tl Au Ag, Cm, ×2, 12.68, +11.5
Ag Ag Ag Tl Ag Au Ag Tl Au Au Ag K, Cm, ×2, 12.67, +10.1
Au Tl Ag Ag Au Tl Ag Ag Ag K Au Ag, Cm, ×2, 12.66, +10.1
Tl Ag Au Au K Ag Ag Au Tl Ag Ag Ag, Cm, ×2, 12.66, +10.4
Ag K Au Ag Au Tl Ag Ag Ag Tl Au Ag, Cm, ×2, 12.67, +11.2
Ag Tl Ag Au Ag K Ag Au Ag Tl Ag Au, C2/m, ×1, 12.68, +11.4
Ag Ag Tl Au Ag Ag K Au Ag Ag Tl Au, C2/m, ×2, 12.68, +9.8
Au Tl Ag Ag Ag Tl Au Ag Ag K Au Ag, Cm, ×2, 12.67, +11.2
Ag K Au Ag Ag Tl Au Ag Ag Tl Au Ag, C2/m, ×2, 12.67, +10.8
Ag Ag Ag K Ag Ag Au Tl Ag Au Au Tl, Cm, ×2, 12.68, +11.7
Ag Ag Au Tl Ag Ag Ag K Au Ag Au Tl, Cm, ×2, 12.68, +11.6
Au Tl Ag Ag Au K Ag Ag Ag Tl Au Ag, Cm, ×2, 12.67, +10.4
Ag Ag Ag K Au Au Ag Tl Au Ag Ag Tl, Cm, ×2, 12.67, +11.1
Ag Tl Ag Au Ag Tl Ag Au Ag K Ag Au, Imm2, ×2, 12.68, +11.2
Ag Au Ag K Ag Au Ag Tl Ag Au Ag Tl, C2/m, ×1, 12.68, +10.0
Au Ag Ag Tl Ag Ag Au K Ag Ag Au Tl, Cm, ×2, 12.68, +11.5
Au Tl Ag Ag Ag K Au Ag Ag Tl Au Ag, Cm, ×2, 12.66, +10.4
Ag K Au Ag Au Tl Ag Ag Au Tl Ag Ag, Cm, ×2, 12.67, +10.1
Au Ag Ag Tl Ag Au Au K Ag Ag Ag Tl, Cm, ×2, 12.67, +11.6
Ag K Ag Au Ag Tl Ag Au Au Tl Ag Ag, Cm, ×2, 12.68, +11.5
Ag Ag Ag Tl Ag Au Ag Tl Ag Au Au K, Cm, ×2, 12.65, +11.1
Ag Au K Ag Ag Au Tl Ag Ag Au Tl Ag, Imm2, ×2, 12.67, +10.8
Ag Ag K Ag Ag Au Tl Ag Ag Au Tl Au, Cm, ×2, 12.67, +11.2
Ag Tl Au Au Ag Tl Ag Ag Ag K Au Ag, Cm, ×2, 12.67, +10.9
Ag Ag K Au Ag Ag Tl Ag Ag Au Tl Au, Imm2, ×2, 12.66, +10.2
Tl Ag Au Ag K Ag Au Ag Tl Ag Au Ag, C2/m, ×1, 12.67, +10.0
Ag Tl Ag Ag Au Tl Ag Ag Au K Ag Au, Cm, ×2, 12.67, +11.3
Ag Ag Au K Ag Ag Au Tl Ag Ag Au Tl, C2/m, ×1, 12.68, +11.2
Ag Ag Tl Au Ag Au Tl Ag Ag Ag K Au, Cm, ×2, 12.67, +10.4
Tl Ag Au Au K Ag Ag Ag Tl Ag Ag Au, Cm, ×2, 12.67, +11.2
Au Ag Ag Tl Ag Ag Au Tl Au Ag Ag K, Cm, ×2, 12.67, +11.6
Au Tl Au Ag Au Tl Ag Ag Ag K Ag Ag, Imm2, ×2, 12.66, +10.2
Ag Ag Ag Tl Ag Au Ag K Au Au Ag Tl, Cm, ×2, 12.67, +10.4
Ag Ag Au K Ag Au Au Tl Ag Ag Ag Tl, C2/m, ×1, 12.68, +11.5
Au Ag Ag Tl Au Ag Ag Tl Ag Au Ag K, Cm, ×2, 12.67, +11.1
Au Tl Au Ag Ag Tl Au Ag Ag K Ag Ag, Cm, ×2, 12.66, +11.6
Ag Au Ag Tl Ag Au Au K Ag Ag Ag Tl, Cm, ×2, 12.65, +11.1
Ag Ag Au K Ag Ag Au Tl Ag Au Ag Tl, Cm, ×2, 12.67, +11.5
Au Ag Ag Tl Au Au Ag Tl Ag Ag Ag K, Cm, ×2, 12.67, +10.4
K Ag Au Au Tl Ag Ag Au Tl Ag Ag Ag, Cm, ×2, 12.67, +11.2
Au Au Ag K Au Ag Ag Tl Ag Ag Ag Tl, Cm, ×2, 12.67, +10.4
Ag Au Au K Ag Ag Ag Tl Au Ag Ag Tl, Cm, ×2, 12.67, +11.6
Au Ag Ag K Au Ag Au Tl Ag Ag Ag Tl, Cm, ×2, 12.67, +10.9
K Ag Ag Au Tl Ag Ag Ag Tl Ag Au Au, Cm, ×2, 12.67, +10.4
Ag K Ag Au Ag Tl Au Ag Au Tl Ag Ag, Cm, ×2, 12.66, +11.5
Ag Tl Au Ag Ag Tl Ag Au Ag K Ag Au, Cm, ×2, 12.68, +11.6
Ag Au Tl Ag Ag Au Tl Ag Ag Au K Ag, C2/m, ×1, 12.67, +10.6
Ag Ag Tl Au Ag Au K Ag Ag Au Tl Ag, Cm, ×2, 12.67, +11.2
Ag Ag Ag Tl Ag Ag Au Tl Ag Au Au K, Cm, ×2, 12.68, +11.6
Ag Ag Tl Ag Ag Ag Tl Au Ag Au K Au, Cm, ×2, 12.66, +11.6
Ag K Ag Ag Au Tl Ag Au Au Tl Ag Ag, Cm, ×2, 12.67, +10.7
Ag Au Ag Tl Ag Au Ag Tl Ag Au Ag K, C2/m, ×2, 12.68, +9.8
Ag Ag Tl Au Ag Ag K Au Ag Au Tl Ag, Cm, ×2, 12.67, +10.0
Ag Tl Au Ag Au Tl Ag Ag Ag K Au Ag, Cm, ×2, 12.67, +10.4
K Ag Au Ag Tl Au Ag Ag Tl Ag Au Ag, Cm, ×2, 12.65, +11.1
Tl Ag Ag Au Tl Ag Au Ag K Ag Au Ag, Cm, ×2, 12.67, +10.1
Ag Ag Ag Tl Au Au Ag Tl Ag Au Ag K, Cm, ×2, 12.66, +10.0
Au Au Ag Tl Ag Ag Au K Ag Ag Ag Tl, Cm, ×2, 12.66, +11.4
Au Ag Au Tl Ag Ag Ag Tl Ag Ag Au K, C2/m, ×2, 12.68, +11.4
Ag Ag Ag Tl Ag Au Au Tl Ag Au Ag K, C2/m, ×2, 12.66, +11.3
Ag Au Ag K Au Ag Ag Tl Ag Au Ag Tl, C2/m, ×1, 12.65, +11.2
Ag Au K Ag Ag Ag Tl Ag Ag Au Tl Au, Cm, ×2, 12.66, +11.6
Ag Tl Ag Ag Au K Ag Au Ag Tl Ag Au, C2/m, ×1, 12.69, +11.5
Ag Tl Ag Au Ag K Ag Au Ag Tl Au Ag, Cm, ×2, 12.68, +11.6
Ag K Ag Au Au Tl Ag Au Ag Tl Ag Ag, Cm, ×2, 12.68, +11.5
Ag Au Ag K Au Au Ag Tl Ag Ag Ag Tl, Cm, ×2, 12.66, +10.4
Au Tl Ag Ag Ag Tl Au Ag Ag K Ag Au, Cm, ×2, 12.67, +11.4
Ag Ag Ag K Ag Au Ag Tl Au Au Ag Tl, Cm, ×2, 12.67, +11.1
Ag Au Tl Ag Ag Au Tl Au Ag Ag K Ag, Cm, ×2, 12.67, +11.1
Au K Ag Ag Au Tl Ag Ag Au Tl Ag Ag, C2/m, ×2, 12.68, +9.8
Ag Tl Au Ag Au Tl Ag Ag Au K Ag Ag, Cm, ×2, 12.67, +10.4
Ag Tl Au Ag Ag K Au Ag Ag Tl Au Ag, C2/m, ×1, 12.68, +10.6
Ag Ag Tl Au Ag Ag Tl Au Ag Ag K Au, C2/m, ×1, 12.67, +10.0
Ag Tl Au Ag Au K Ag Ag Ag Tl Au Ag, Cm, ×2, 12.67, +11.1
Au Tl Ag Ag Ag K Ag Ag Au Tl Au Ag, C2/m, ×1, 12.65, +11.2

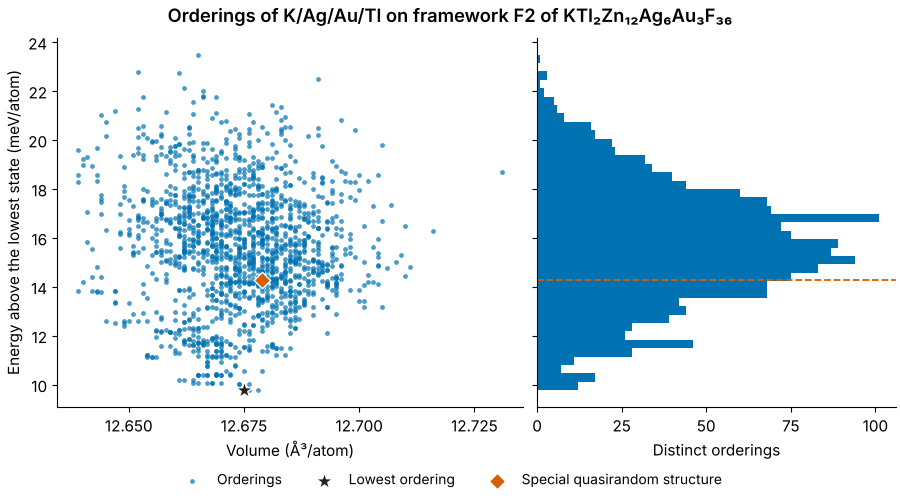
A sample of 1,563 orderings of K/Ag/Au/Tl in the 60-atom cell of framework F2, weighted towards low energies, lies from +9.8 to +23.5 meV/atom once relaxed. The special quasirandom structure lies at +14.3.
